# Inelastic neutron scattering: BaZn3Au5, polymorph S528

BaZn3Au5 is treated as an alloy, with no charges.

The phonons here are calculated in the learned interatomic potential that was used for the structure search.

A neutron that creates a phonon loses that phonon's energy, so the scattering at each momentum transfer Q maps the spectrum. For one mode of angular frequency ω and eigenvector e, the strength is |Σ b·exp(−Q·U·Q/2)·(Q·e)/√m|²·(n + 1)·ħ/(2ω). Σ runs over the primitive cell's N atoms, b is the natural element's coherent scattering length in pymatgen's table, U the atom's mean square displacement, m its mass and n the mode's occupation. The dynamical matrix is taken at Q with the atoms' positions in its phases, so e already holds the phase factor through which the atoms interfere. S(Q, E) is the sum of the strengths in an energy bin, averaged over the directions of Q, and divided by N and by the bin's width. Modes under 0.1 THz are left out.

## Polymorph S528

The phonons are the learned potential's, from a supercell of 2088 atoms. In each of 40 shells of Q, 0.25 1/Å thick, 100 vectors were drawn at random. The table gives S(Q, E) in thousandths of fm² per meV and atom, averaged over ranges of Q in 1/Å. Empty rows are skipped. Below the optical modes the scattering comes from few of the vectors, and is the least sure. Warming fills the low modes, but its thermal factor also weakens every one-phonon line, so the warm spectrum can lie under the cold one at high energies.

| Energy (meV) | 20 K, Q 0 to 2 | 20 K, Q 2 to 4 | 20 K, Q 4 to 6 | 20 K, Q 6 to 8 | 20 K, Q 8 to 10 | 300 K, Q 2 to 10 |
| --- | --- | --- | --- | --- | --- | --- |
| 0.0 to 0.7 | 0.0 | 1.0 | 0.0 | 42.0 | 13.5 | 95.2 |
| 0.7 to 1.4 | 0.2 | 2.4 | 17.9 | 83.3 | 88.9 | 313.3 |
| 1.4 to 2.0 | 0.2 | 8.1 | 40.3 | 61.0 | 123.8 | 314.8 |
| 2.0 to 2.7 | 0.5 | 23.3 | 49.5 | 96.7 | 180.3 | 408.2 |
| 2.7 to 3.4 | 0.9 | 36.2 | 73.8 | 156.7 | 225.3 | 516.8 |
| 3.4 to 4.1 | 1.0 | 34.8 | 108.2 | 199.5 | 286.4 | 583.5 |
| 4.1 to 4.8 | 2.0 | 61.2 | 153.6 | 297.7 | 440.7 | 771.6 |
| 4.8 to 5.4 | 2.4 | 80.5 | 213.9 | 380.4 | 567.8 | 912.4 |
| 5.4 to 6.1 | 2.6 | 67.7 | 191.7 | 363.3 | 522.0 | 774.8 |
| 6.1 to 6.8 | 3.4 | 63.9 | 179.1 | 301.9 | 485.7 | 646.4 |
| 6.8 to 7.5 | 3.7 | 55.0 | 149.5 | 285.7 | 417.8 | 526.7 |
| 7.5 to 8.2 | 3.9 | 70.0 | 188.9 | 320.3 | 517.9 | 594.2 |
| 8.2 to 8.8 | 4.2 | 54.8 | 146.5 | 280.6 | 417.8 | 458.5 |
| 8.8 to 9.5 | 4.1 | 48.5 | 139.0 | 234.5 | 366.7 | 380.6 |
| 9.5 to 10.2 | 3.7 | 37.0 | 99.4 | 185.3 | 279.6 | 276.2 |
| 10.2 to 10.9 | 3.7 | 36.5 | 90.5 | 164.7 | 258.8 | 242.4 |
| 10.9 to 11.6 | 3.0 | 22.6 | 59.0 | 111.3 | 170.0 | 153.4 |
| 11.6 to 12.2 | 3.3 | 25.8 | 68.2 | 122.5 | 190.4 | 164.8 |
| 12.2 to 12.9 | 4.8 | 28.4 | 76.0 | 143.8 | 226.3 | 181.8 |
| 12.9 to 13.6 | 3.0 | 18.9 | 48.4 | 86.3 | 142.0 | 109.5 |
| 13.6 to 14.3 | 2.3 | 16.5 | 42.3 | 79.4 | 118.8 | 91.2 |
| 14.3 to 15.0 | 1.3 | 9.3 | 25.4 | 43.8 | 69.3 | 48.5 |
| 15.0 to 15.6 | 3.2 | 15.9 | 39.5 | 73.3 | 112.9 | 71.5 |
| 15.6 to 16.3 | 2.5 | 11.7 | 28.2 | 53.9 | 87.4 | 52.2 |
| 16.3 to 17.0 | 2.7 | 20.2 | 54.9 | 102.7 | 157.8 | 101.7 |
| 17.0 to 17.7 | 5.4 | 30.9 | 78.1 | 156.2 | 245.8 | 151.6 |
| 17.7 to 18.4 | 0.4 | 2.2 | 6.5 | 10.9 | 16.5 | 10.6 |
| 18.4 to 19.1 | 2.8 | 13.5 | 35.9 | 69.7 | 108.2 | 63.3 |
| 19.1 to 19.7 | 4.6 | 18.0 | 50.6 | 90.2 | 144.6 | 80.5 |
| 19.7 to 20.4 | 4.3 | 17.8 | 47.0 | 89.8 | 132.8 | 77.7 |
| 20.4 to 21.1 | 3.9 | 13.6 | 32.5 | 64.0 | 93.2 | 54.0 |
| 21.1 to 21.8 | 6.3 | 24.1 | 58.0 | 110.6 | 181.2 | 98.7 |
| 21.8 to 22.5 | 0.8 | 2.5 | 6.6 | 13.1 | 23.5 | 11.7 |
| 22.5 to 23.1 | 2.5 | 10.4 | 21.4 | 45.1 | 71.9 | 38.5 |
| 23.1 to 23.8 | 2.7 | 8.2 | 22.0 | 46.4 | 79.3 | 39.6 |
| 23.8 to 24.5 | 0.1 | 0.0 | 0.1 | 0.2 | 0.6 | 0.2 |
| 25.2 to 25.9 | 1.1 | 5.5 | 15.8 | 25.0 | 41.7 | 22.3 |
| 25.9 to 26.5 | 3.4 | 11.7 | 32.1 | 62.8 | 95.2 | 50.2 |

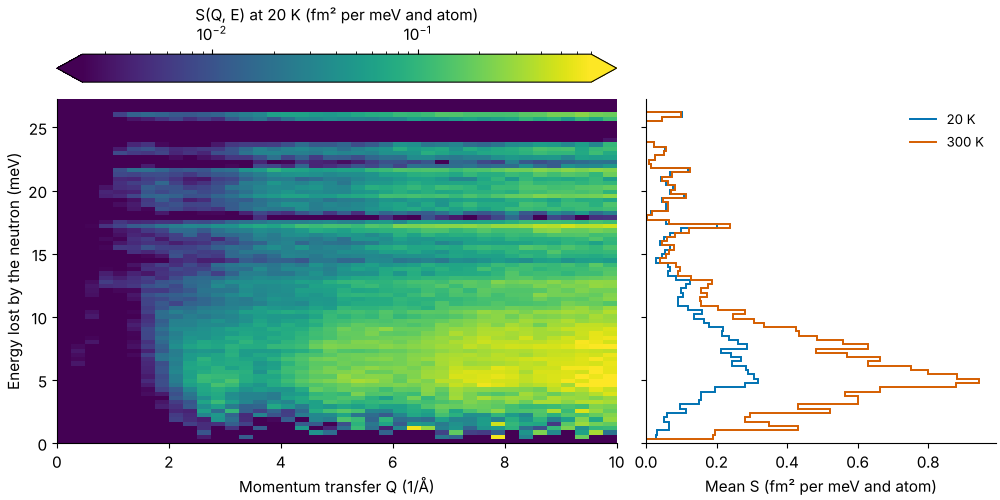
The coherent one-phonon scattering by a powder of S528 at 20 K (left, on a logarithmic scale), and its mean over Q from 2 to 10 1/Å at two temperatures (right). The speckle comes from sampling 100 vectors in each shell of Q.

These are the peaks of the mean spectrum at 20 K. A peak is a bin, 0.34 meV wide, that stands over three combined standard errors above the dip between it and any higher one. The search starts after the first bin that lies wholly above 0.1 THz, and at most the ten highest are listed.

| Energy (meV) | THz | S (fm² per meV and atom) | Standard error of S over ten batches of directions |
| --- | --- | --- | --- |
| 4.9 | 1.19 | 0.3162 | ±0.0091 |
| 6.6 | 1.60 | 0.2701 | ±0.0062 |
| 7.7 | 1.85 | 0.2873 | ±0.0056 |
| 10.4 | 2.51 | 0.1574 | ±0.0024 |
| 12.8 | 3.08 | 0.1235 | ±0.0010 |
| 17.2 | 4.15 | 0.2000 | ±0.0038 |
| 19.6 | 4.73 | 0.1075 | ±0.0032 |
| 20.2 | 4.89 | 0.0769 | ±0.0013 |
| 21.6 | 5.22 | 0.1182 | ±0.0033 |
| 26.0 | 6.29 | 0.1009 | ±0.0034 |

## Limits

As a test, six supercells were drawn from the harmonic phonons' own distribution of displacements, with zero-point motion. This is the rms force that the harmonic constants miss in them, as a share of the whole, at the first of 100, 300 and 600 K where it passes 40%. The test's supercell is smaller than the phonons', and has harmonic constants of its own. A large share need not shift an element's mean frequency much.

| T (K) | All atoms of S528 | Zn | Ba | Au |
| --- | --- | --- | --- | --- |
| 600 | 45% | 45% | 28% | 47% |

The bars cover the sampling alone. Incoherent scattering, absorption, scattering by several phonons and the modes' widths are left out, as is which Q and E an instrument can reach. In S528 45% of the rms force at 600 K isn't harmonic, so its values at that temperature and above are rough.
